# The orderings of Cs2SrRhCl7 on framework F1

The nominal charges in Cs2SrRhCl7 are Cs +1, Sr +2, Rh +3 and Cl -1. This lists ways in which its elements can be arranged on one framework, each relaxed, atoms and cell together. These energies come from a learned interatomic potential, not from DFT, and are for static structures at zero pressure.

Framework F1 was taken from state S5. In its cell of 44 atoms, Sr and Cs share sites, which gives 495 arrangements. With the shared sites taken as alike it has space group Pmc21, and 4 symmetry operations map the cell on itself. Symmetry leaves 255 distinct ones, and all were relaxed. In 152 the atoms left the framework as they relaxed.

The mean cell, in Å and degrees: a 7.103, b 13.470, c 14.028, α 89.4, β 90.2, γ 89.8
Its other atoms, in fractional coordinates:
Rh 0.998 0.669 0.038
Rh 0.499 0.838 0.625
Rh 0.499 0.343 0.376
Rh 0.004 0.169 0.958
Cl 0.495 0.896 0.779
Cl 0.998 0.676 0.207
Cl 0.006 0.172 0.790
Cl 0.502 0.405 0.222
Cl 0.268 0.228 0.333
Cl 0.248 0.285 0.965
Cl 0.757 0.788 0.029
Cl 0.734 0.723 0.663
Cl 0.247 0.934 0.295
Cl 0.256 0.430 0.714
Cl 0.730 0.938 0.284
Cl 0.734 0.425 0.718
Cl 0.004 0.170 0.124
Cl 0.496 0.275 0.532
Cl 0.498 0.773 0.469
Cl 0.996 0.670 0.873
Cl 0.733 0.460 0.416
Cl 0.262 0.956 0.587
Cl 0.230 0.546 0.043
Cl 0.767 0.051 0.954
Cl 0.733 0.956 0.587
Cl 0.767 0.547 0.042
Cl 0.236 0.047 0.958
Cl 0.261 0.458 0.413
Cl 0.763 0.288 0.964
Cl 0.734 0.229 0.336
Cl 0.267 0.723 0.665
Cl 0.242 0.786 0.029
The shared sites:
1 0.002 0.940 0.130
2 0.496 0.544 0.578
3 0.496 0.046 0.424
4 0.006 0.445 0.872
5 0.010 0.910 0.789
6 0.003 0.408 0.209
7 0.510 0.205 0.785
8 0.503 0.706 0.223
9 0.997 0.296 0.552
10 0.511 0.159 0.133
11 0.502 0.660 0.870
12 0.998 0.797 0.449

Each line gives the elements on the shared sites in that order, the space group before relaxing if it isn't P1, the number of arrangements that symmetry makes the same as this one, the relaxed volume in Å³/atom, and the energy in meV per atom above the lowest state of Cs2SrRhCl7 that the search found. These are the 100 lowest of the 255, in no order.

Sr Sr Cs Sr Cs Cs Cs Cs Cs Sr Cs Cs, Pm, ×2, 29.13, +16.8
Sr Cs Cs Cs Sr Cs Cs Cs Cs Sr Sr Cs, Pm, ×2, 29.38, +44.6, left the framework
Cs Cs Sr Cs Cs Cs Cs Cs Sr Sr Sr Cs, Pm, ×2, 30.50, +64.3, left the framework
Cs Sr Sr Sr Cs Cs Cs Cs Cs Cs Cs Sr, Pm, ×2, 30.18, +46.2
Sr Cs Cs Cs Cs Cs Sr Cs Cs Sr Sr Cs, Pm, ×2, 30.58, +52.9, left the framework
Sr Cs Cs Sr Cs Cs Sr Cs Cs Sr Cs Cs, Pm, ×2, 30.08, +45.5
Cs Cs Sr Sr Cs Cs Cs Cs Sr Sr Cs Cs, Pm, ×2, 29.95, +47.0
Sr Cs Cs Sr Sr Cs Cs Cs Cs Sr Cs Cs, Pm, ×2, 29.57, +36.4
Sr Cs Cs Sr Cs Cs Cs Cs Sr Cs Cs Sr, Pmc21, ×1, 30.53, +57.5, left the framework
Cs Cs Sr Sr Sr Cs Cs Cs Cs Cs Cs Sr, Pm, ×2, 31.01, +55.7, left the framework
Sr Sr Cs Cs Cs Cs Cs Cs Cs Sr Sr Cs, Pm, ×2, 28.96, +28.4
Sr Sr Cs Cs Sr Cs Sr Cs Cs Cs Cs Cs, Pm, ×2, 31.02, +60.4, left the framework
Sr Cs Cs Sr Cs Sr Cs Cs Cs Cs Cs Sr, Pm, ×2, 30.02, +50.5
Cs Sr Sr Cs Cs Cs Sr Cs Sr Cs Cs Cs, Pm, ×2, 31.33, +64.3, left the framework
Sr Cs Cs Sr Cs Cs Sr Cs Cs Cs Sr Cs, Pm, ×2, 30.78, +56.1
Sr Cs Cs Sr Sr Cs Cs Cs Cs Cs Sr Cs, Pm, ×2, 29.91, +41.7
Sr Sr Cs Sr Cs Cs Cs Cs Cs Cs Sr Cs, Pm, ×2, 29.63, +21.1
Sr Cs Sr Cs Cs Cs Cs Sr Cs Cs Sr Cs, Pm, ×2, 29.07, +57.7, left the framework
Sr Cs Sr Cs Cs Cs Cs Cs Cs Sr Sr Cs, Pm, ×2, 30.41, +64.9
Cs Sr Cs Sr Cs Sr Cs Cs Cs Cs Sr Cs, Pm, ×2, 29.94, +61.2
Sr Cs Sr Cs Cs Sr Cs Cs Sr Cs Cs Cs, Pm, ×2, 30.52, +56.7
Cs Cs Cs Sr Cs Cs Sr Cs Sr Sr Cs Cs, Pm, ×2, 30.67, +59.6, left the framework
Sr Sr Cs Cs Cs Cs Cs Sr Cs Sr Cs Cs, Pm, ×2, 30.29, +53.9
Cs Cs Sr Sr Cs Cs Cs Sr Sr Cs Cs Cs, Pm, ×2, 31.92, +60.9
Sr Cs Cs Sr Sr Cs Cs Sr Cs Cs Cs Cs, Pm, ×2, 29.96, +54.5
Sr Sr Cs Cs Cs Cs Cs Sr Cs Cs Sr Cs, Pm, ×2, 29.56, +45.5, left the framework
Sr Sr Sr Cs Cs Cs Sr Cs Cs Cs Cs Cs, Pm, ×2, 30.60, +42.9
Sr Sr Sr Cs Sr Cs Cs Cs Cs Cs Cs Cs, Pm, ×2, 29.79, +46.6
Cs Cs Cs Sr Sr Cs Cs Cs Sr Cs Sr Cs, Pm, ×2, 30.26, +58.2, left the framework
Sr Sr Cs Sr Cs Cs Cs Sr Cs Cs Cs Cs, Pm, ×2, 29.93, +32.6
Sr Cs Cs Cs Sr Cs Cs Sr Cs Cs Sr Cs, Pm, ×2, 30.25, +56.9, left the framework
Sr Cs Sr Cs Sr Cs Sr Cs Cs Cs Cs Cs, Pm, ×2, 30.58, +54.6
Cs Cs Cs Sr Sr Sr Cs Cs Cs Cs Cs Sr, Pm, ×2, 30.16, +56.3, left the framework
Sr Cs Sr Cs Cs Cs Sr Cs Sr Cs Cs Cs, Pm, ×2, 30.60, +55.0
Cs Sr Cs Sr Cs Sr Cs Cs Cs Cs Cs Sr, Pm, ×2, 30.46, +56.5
Cs Sr Cs Sr Sr Cs Cs Cs Cs Sr Cs Cs, Pm, ×2, 28.82, +36.2
Sr Cs Sr Sr Cs Cs Cs Cs Cs Cs Cs Sr, Pm, ×2, 29.90, +38.6
Cs Cs Cs Sr Sr Cs Sr Cs Cs Sr Cs Cs, Pm, ×2, 30.34, +55.4, left the framework
Cs Cs Sr Sr Sr Cs Cs Cs Cs Cs Sr Cs, Pm, ×2, 28.77, +35.6, left the framework
Sr Sr Cs Cs Cs Cs Cs Cs Cs Sr Cs Sr, Pm, ×2, 31.08, +62.8
Cs Cs Sr Sr Cs Sr Cs Cs Cs Cs Cs Sr, Pm, ×2, 30.25, +59.9, left the framework
Cs Sr Sr Cs Sr Cs Sr Cs Cs Cs Cs Cs, Pm, ×2, 30.18, +63.9, left the framework
Cs Sr Cs Sr Sr Cs Cs Sr Cs Cs Cs Cs, Pm, ×2, 30.04, +55.9
Cs Sr Sr Sr Cs Cs Cs Cs Cs Cs Sr Cs, Pm, ×2, 28.94, +27.8
Sr Sr Cs Sr Cs Cs Cs Cs Cs Cs Cs Sr, Pm, ×2, 30.13, +29.1
Sr Cs Cs Sr Sr Cs Cs Cs Cs Cs Cs Sr, Pm, ×2, 30.37, +58.5, left the framework
Cs Sr Sr Cs Cs Cs Cs Cs Cs Sr Sr Cs, Pmc21, ×1, 29.79, +56.4
Sr Sr Cs Cs Sr Sr Cs Cs Cs Cs Cs Cs, Pm, ×2, 29.44, +48.0
Sr Cs Sr Cs Cs Cs Cs Cs Sr Sr Cs Cs, Pm, ×2, 30.72, +45.9
Cs Cs Sr Sr Cs Cs Cs Sr Cs Sr Cs Cs, Pm, ×2, 31.35, +63.9
Cs Cs Cs Sr Cs Sr Cs Cs Cs Sr Cs Sr, Pm, ×2, 30.03, +59.9, left the framework
Cs Cs Cs Sr Cs Cs Cs Cs Sr Cs Sr Sr, Pm, ×2, 30.66, +51.1, left the framework
Cs Cs Cs Sr Sr Cs Cs Cs Cs Sr Sr Cs, Pm, ×2, 29.36, +43.1, left the framework
Sr Sr Sr Cs Cs Cs Cs Cs Cs Cs Cs Sr, Pm, ×2, 30.49, +53.1
Cs Cs Cs Sr Cs Sr Cs Cs Cs Cs Sr Sr, Pm, ×2, 30.51, +46.1, left the framework
Sr Sr Cs Cs Cs Cs Cs Sr Sr Cs Cs Cs, Pm, ×2, 30.93, +63.5, left the framework
Cs Sr Sr Cs Cs Cs Sr Sr Cs Cs Cs Cs, Pmc21, ×1, 29.64, +61.6, left the framework
Sr Cs Sr Cs Cs Cs Cs Cs Sr Cs Sr Cs, Pm, ×2, 30.43, +61.6
Sr Cs Sr Cs Cs Sr Cs Cs Cs Sr Cs Cs, Pm, ×2, 30.15, +52.9
Cs Cs Sr Cs Sr Cs Sr Cs Cs Sr Cs Cs, Pm, ×2, 31.77, +65.0, left the framework
Sr Sr Cs Cs Cs Sr Cs Cs Cs Cs Sr Cs, Pm, ×2, 30.68, +62.1
Sr Cs Cs Sr Sr Sr Cs Cs Cs Cs Cs Cs, Pmc21, ×1, 29.66, +41.6
Sr Sr Cs Cs Cs Cs Cs Cs Sr Sr Cs Cs, Pm, ×2, 30.43, +47.5
Cs Sr Sr Cs Sr Cs Cs Cs Cs Sr Cs Cs, Pm, ×2, 29.14, +51.4, left the framework
Sr Cs Cs Sr Cs Cs Cs Cs Cs Cs Sr Sr, Pm, ×2, 30.06, +50.3
Cs Cs Sr Sr Sr Cs Sr Cs Cs Cs Cs Cs, Pm, ×2, 30.68, +53.1
Cs Cs Cs Sr Sr Cs Cs Sr Cs Cs Sr Cs, Pm, ×2, 30.45, +60.2, left the framework
Cs Sr Sr Cs Sr Cs Cs Cs Cs Cs Sr Cs, Pm, ×2, 30.38, +64.6, left the framework
Sr Cs Cs Sr Cs Cs Cs Cs Cs Sr Cs Sr, Pm, ×2, 30.08, +37.7
Cs Sr Sr Sr Sr Cs Cs Cs Cs Cs Cs Cs, Pm, ×2, 29.99, +43.0
Cs Cs Sr Cs Cs Sr Cs Cs Sr Sr Cs Cs, Pm, ×2, 30.44, +63.4, left the framework
Cs Sr Sr Sr Cs Cs Sr Cs Cs Cs Cs Cs, Pm, ×2, 30.27, +52.6
Cs Cs Sr Cs Sr Sr Cs Cs Cs Cs Cs Sr, Pm, ×2, 29.75, +61.0, left the framework
Sr Sr Cs Cs Sr Cs Cs Cs Cs Cs Sr Cs, Pm, ×2, 30.53, +63.5
Cs Cs Sr Sr Cs Cs Cs Cs Cs Sr Cs Sr, Pm, ×2, 30.82, +59.4
Sr Sr Cs Cs Cs Sr Cs Cs Cs Cs Cs Sr, Pm, ×2, 30.50, +62.5
Sr Cs Cs Sr Sr Cs Sr Cs Cs Cs Cs Cs, Pm, ×2, 30.24, +55.5
Sr Cs Cs Cs Cs Sr Cs Cs Sr Sr Cs Cs, Pm, ×2, 30.98, +58.4, left the framework
Sr Sr Cs Sr Cs Cs Sr Cs Cs Cs Cs Cs, Pm, ×2, 30.32, +43.7
Sr Sr Cs Sr Sr Cs Cs Cs Cs Cs Cs Cs, Pm, ×2, 29.47, +28.1
Sr Cs Cs Cs Sr Cs Sr Cs Cs Sr Cs Cs, Pm, ×2, 30.17, +60.4, left the framework
Sr Cs Cs Cs Sr Cs Cs Cs Sr Cs Cs Sr, Pm, ×2, 30.96, +62.8, left the framework
Cs Cs Sr Cs Sr Cs Cs Cs Sr Sr Cs Cs, Pm, ×2, 29.92, +62.1, left the framework
Cs Sr Sr Cs Sr Cs Cs Cs Cs Cs Cs Sr, Pm, ×2, 29.97, +55.9, left the framework
Sr Sr Cs Cs Cs Cs Cs Cs Sr Cs Cs Sr, Pm, ×2, 31.41, +60.5
Sr Cs Cs Sr Cs Cs Cs Cs Cs Sr Sr Cs, Pmc21, ×1, 29.96, +30.8
Sr Sr Cs Cs Sr Cs Cs Cs Cs Sr Cs Cs, Pm, ×2, 28.95, +35.7, left the framework
Cs Sr Sr Cs Cs Cs Cs Cs Sr Sr Cs Cs, Pm, ×2, 29.87, +59.1, left the framework
Sr Sr Cs Cs Cs Cs Sr Cs Cs Sr Cs Cs, Pm, ×2, 30.79, +55.9, left the framework
Sr Sr Sr Cs Cs Cs Cs Cs Cs Cs Sr Cs, Pm, ×2, 29.85, +49.2
Sr Cs Sr Sr Sr Cs Cs Cs Cs Cs Cs Cs, Pm, ×2, 29.47, +28.3
Sr Sr Cs Cs Sr Cs Cs Sr Cs Cs Cs Cs, Pm, ×2, 29.65, +57.8
Cs Sr Cs Cs Sr Sr Cs Cs Cs Sr Cs Cs, Pm, ×2, 28.56, +51.9, left the framework
Sr Cs Sr Cs Cs Cs Sr Cs Cs Cs Sr Cs, Pm, ×2, 30.64, +63.1
Cs Sr Cs Sr Sr Cs Cs Cs Sr Cs Cs Cs, Pm, ×2, 28.95, +53.4, left the framework
Sr Sr Sr Sr Cs Cs Cs Cs Cs Cs Cs Cs, Pmc21, ×1, 29.36, +4.2
Cs Sr Cs Sr Sr Sr Cs Cs Cs Cs Cs Cs, Pm, ×2, 28.78, +47.2
Sr Cs Sr Cs Cs Cs Sr Cs Cs Sr Cs Cs, Pm, ×2, 30.31, +53.0
Cs Cs Cs Sr Sr Sr Sr Cs Cs Cs Cs Cs, Pm, ×2, 30.20, +57.8, left the framework
Cs Sr Cs Cs Cs Cs Sr Cs Sr Sr Cs Cs, Pm, ×2, 30.77, +63.2, left the framework

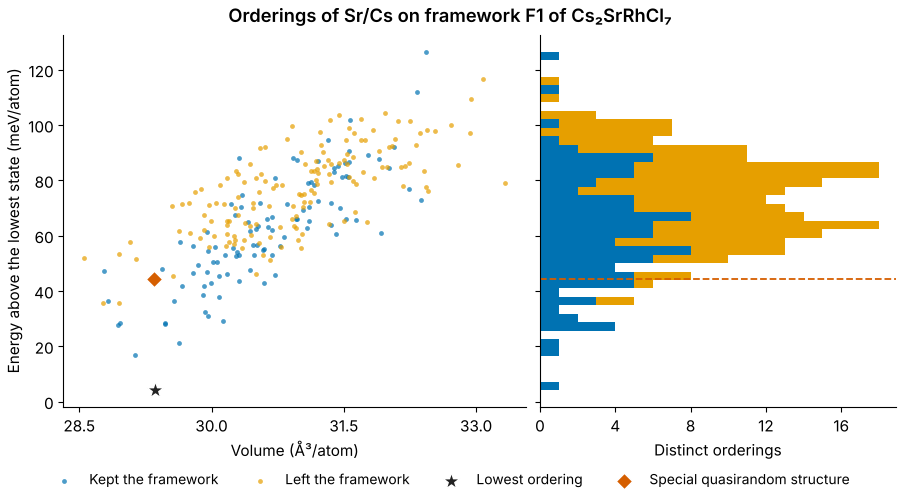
The 255 distinct orderings of Sr/Cs in the 44-atom cell of framework F1 lie from +4.2 to +126.5 meV/atom once relaxed. The special quasirandom structure lies at +44.5. The mean over all arrangements is +70.4. In 152 the atoms left the framework.
